# Bound pairs of defects: ScTl8FeBr12Cl2, polymorph F1

The nominal charges in ScTl8FeBr12Cl2 are Sc +3, Tl +1, Fe +3, Br -1 and Cl -1.

Defects of opposite charge attract, and two antisites that undo each other can sit side by side. So the cheapest neutral exchanges or pairs of vacancies were put in one cell and relaxed, the first on its chosen site and the second on the nearest site of its kind. A vacancy near its own interstitial wasn't tried. Such a pair may heal, but where it doesn't it can be much cheaper than the two apart. Such a cell is neutral, but its dipole still meets its images. That is taken away as for two point charges, of the size that the two have when apart, in the static permittivity, and half of it joins the error bar, taken at their nominal charges if those are larger.

The supercell of 96 atoms, the settings of VASP's r²SCAN+rVV10+U, the formation energy and the crystal's chemical potentials are those of the native point defects. There the perfect cell's energy was −2569.5917 eV, and the band edges gave E_v = 1.107 eV and a gap of 1.59 eV.

## The Br-on-Cl antisite with the Cl-on-Br antisite

The two sites are 3.53 Å apart in the perfect crystal. VASP printed this energy after each step of the relaxation, in eV, and then these last iterations.

```
   1 F= -.25693862E+04 E0= -.25693862E+04  d E =-.900631E-16  mag=     0.0000
   1 F= -.25695107E+04 E0= -.25695107E+04  d E =-.256951E+04  mag=    -0.0000
   2 F= -.25695343E+04 E0= -.25695343E+04  d E =-.256953E+04  mag=    -0.0000
   3 F= -.25695374E+04 E0= -.25695374E+04  d E =-.256954E+04  mag=    -0.0000
   4 F= -.25695354E+04 E0= -.25695354E+04  d E =-.256954E+04  mag=    -0.0000
   5 F= -.25695402E+04 E0= -.25695402E+04  d E =-.256954E+04  mag=    -0.0000
   6 F= -.25695419E+04 E0= -.25695419E+04  d E =-.256954E+04  mag=    -0.0000
   7 F= -.25695434E+04 E0= -.25695434E+04  d E =-.256954E+04  mag=    -0.0000
   8 F= -.25695436E+04 E0= -.25695436E+04  d E =-.256954E+04  mag=    -0.0000
   9 F= -.25695438E+04 E0= -.25695438E+04  d E =-.256954E+04  mag=    -0.0000
  10 F= -.25695441E+04 E0= -.25695441E+04  d E =-.256954E+04  mag=    -0.0000
  11 F= -.25695418E+04 E0= -.25695418E+04  d E =-.256954E+04  mag=     0.0000
  12 F= -.25695445E+04 E0= -.25695445E+04  d E =-.256954E+04  mag=     0.0000
   1 F= -.25695430E+04 E0= -.25695430E+04  d E =-.110706E-16  mag=     0.0000

       N       E                     dE             d eps       ncg     rms          rms(c)
...
DAV:   8    -0.256954368625E+04    0.52703E-03   -0.50860E-02  2560   0.397E-01    0.334E-01
DAV:   9    -0.256954367150E+04    0.14751E-04   -0.50676E-03  2112   0.134E-01    0.320E-01
DAV:  10    -0.256954347308E+04    0.19842E-03   -0.36493E-04  1008   0.457E-02    0.289E-01
DAV:  11    -0.256954289854E+04    0.57454E-03   -0.34131E-03  2088   0.118E-01    0.967E-02
DAV:  12    -0.256954300907E+04   -0.11054E-03   -0.23276E-03  1816   0.794E-02    0.114E-01
DAV:  13    -0.256954296923E+04    0.39841E-04   -0.36976E-04  1072   0.441E-02
   1 F= -.25695430E+04 E0= -.25695430E+04  d E =-.110706E-16  mag=     0.0000

  free  energy   TOTEN  =     -2569.54296923 eV
  energy  without entropy=    -2569.54296923  energy(sigma->0) =    -2569.54296923
```

With the other k-point the same atoms gave this.

```
   1 F= -.25694580E+04 E0= -.25694580E+04  d E =-.272913E-14  mag=    -0.0000
```

Among the native defects, the two relaxed states gave these values.

| State | E_defect − E_perfect (eV) | Far atoms' constant (V) | E_corr (eV) | E_f against the pure elements, at E_F = 0 (eV) |
|---|---|---|---|---|
| Br-on-Cl antisite at 0 | −6.672 | 0.000 | 0.000 | 0.44 |
| Cl-on-Br antisite at 0 | 6.685 | 0.000 | 0.000 | −0.43 |

The pair's cell lies −2569.5430 − (−2569.5917) = 0.049 eV from the perfect one, and its largest force ended at 0.036 eV/Å. The relaxation and the second sampling of k took 83 min of wall time on 16 CPU cores. Far apart the two are cheapest at charges 0 and 0, where they cost (−6.672) + (0.000) + (6.685) + (0.000) = 0.012 eV, counting each one's difference and its correction. Their binding energy is 0.012 − (0.049) = −0.04 ± 0.01 eV, where a positive value means that they attract. The error bar covers the k-points, the corrections and the three relaxations, and leaves out strain between images and the functional. An exchange adds and removes nothing, so the pair costs 0.05 eV under any conditions.

## The Fe-on-Sc antisite with the Sc-on-Fe antisite

The two sites are 7.17 Å apart in the perfect crystal. VASP printed this energy after each step of the relaxation, in eV, and then these last iterations.

```
   1 F= -.25690510E+04 E0= -.25690510E+04  d E =-.508367E-16  mag=    -0.0000
   1 F= -.25694422E+04 E0= -.25694422E+04  d E =-.256944E+04  mag=     0.0039
   2 F= -.25694643E+04 E0= -.25694643E+04  d E =-.256946E+04  mag=    -0.0013
   3 F= -.25694748E+04 E0= -.25694748E+04  d E =-.256947E+04  mag=     0.0006
   4 F= -.25694726E+04 E0= -.25694726E+04  d E =-.256947E+04  mag=    -0.0012
   5 F= -.25694748E+04 E0= -.25694748E+04  d E =-.256947E+04  mag=    -0.0002
   6 F= -.25694657E+04 E0= -.25694657E+04  d E =-.256947E+04  mag=    -0.0011
   7 F= -.25694773E+04 E0= -.25694773E+04  d E =-.256948E+04  mag=     0.0003
   8 F= -.25694778E+04 E0= -.25694778E+04  d E =-.256948E+04  mag=    -0.0002
   9 F= -.25694766E+04 E0= -.25694766E+04  d E =-.256948E+04  mag=     0.0004
  10 F= -.25694779E+04 E0= -.25694779E+04  d E =-.256948E+04  mag=    -0.0001
  11 F= -.25694765E+04 E0= -.25694765E+04  d E =-.256948E+04  mag=     0.0004
  12 F= -.25694779E+04 E0= -.25694779E+04  d E =-.256948E+04  mag=     0.0000
   1 F= -.25694779E+04 E0= -.25694779E+04  d E =-.139560E-11  mag=    -0.0000

       N       E                     dE             d eps       ncg     rms          rms(c)
DAV:   1    -0.256947789838E+04   -0.25695E+04   -0.56461E-04  1272   0.980E-02    0.341E-02
DAV:   2    -0.256947791943E+04   -0.21050E-04   -0.38328E-04  1040   0.399E-02    0.326E-02
DAV:   3    -0.256947791807E+04    0.13681E-05   -0.79234E-05   960   0.283E-02    0.214E-02
DAV:   4    -0.256947791271E+04    0.53538E-05   -0.29510E-05   960   0.161E-02
   1 F= -.25694779E+04 E0= -.25694779E+04  d E =-.139560E-11  mag=    -0.0000

  free  energy   TOTEN  =     -2569.47791271 eV
  energy  without entropy=    -2569.47791271  energy(sigma->0) =    -2569.47791271
```

With the other k-point the same atoms gave this.

```
   1 F= -.25693998E+04 E0= -.25693998E+04  d E =-.301200E-20  mag=    -0.0000
```

Among the native defects, the two relaxed states gave these values.

| State | E_defect − E_perfect (eV) | Far atoms' constant (V) | E_corr (eV) | E_f against the pure elements, at E_F = 0 (eV) |
|---|---|---|---|---|
| Fe-on-Sc antisite at 0 | 3.262 | 0.000 | 0.000 | 4.55 |
| Sc-on-Fe antisite at 0 | −3.150 | 0.000 | 0.000 | −4.44 |

The pair's cell lies −2569.4779 − (−2569.5917) = 0.114 eV from the perfect one, and its largest force ended at 0.036 eV/Å. The relaxation and the second sampling of k took 40 min of wall time on 16 CPU cores. Far apart the two are cheapest at charges 0 and 0, where they cost (3.262) + (0.000) + (−3.150) + (0.000) = 0.112 eV, counting each one's difference and its correction. Their binding energy is 0.112 − (0.114) = 0.00 ± 0.01 eV, where a positive value means that they attract. The error bar covers the k-points, the corrections and the three relaxations, and leaves out strain between images and the functional. An exchange adds and removes nothing, so the pair costs 0.11 eV under any conditions.

## The Br vacancy with the Tl vacancy

The two sites are 3.15 Å apart in the perfect crystal. VASP printed this energy after each step of the relaxation, in eV, and then these last iterations.

```
   1 F= -.25007731E+04 E0= -.25007731E+04  d E =-.207589E-19  mag=    -0.0000
   1 F= -.25010082E+04 E0= -.25010082E+04  d E =-.250101E+04  mag=    -0.0000
   2 F= -.25010600E+04 E0= -.25010600E+04  d E =-.250106E+04  mag=     0.0002
   3 F= -.25010830E+04 E0= -.25010830E+04  d E =-.250108E+04  mag=    -0.0001
   4 F= -.25010947E+04 E0= -.25010947E+04  d E =-.250109E+04  mag=    -0.0021
   5 F= -.25010192E+04 E0= -.25010192E+04  d E =-.250102E+04  mag=    -0.0002
   6 F= -.25011055E+04 E0= -.25011055E+04  d E =-.250111E+04  mag=    -0.0003
   7 F= -.25011118E+04 E0= -.25011118E+04  d E =-.250111E+04  mag=     0.0007
   8 F= -.25011062E+04 E0= -.25011062E+04  d E =-.250111E+04  mag=    -0.0003
   9 F= -.25011246E+04 E0= -.25011246E+04  d E =-.250112E+04  mag=     0.0006
  10 F= -.25011238E+04 E0= -.25011238E+04  d E =-.250112E+04  mag=     0.0003
  11 F= -.25011242E+04 E0= -.25011242E+04  d E =-.250112E+04  mag=     0.0002
  12 F= -.25011282E+04 E0= -.25011282E+04  d E =-.250113E+04  mag=    -0.0003
  13 F= -.25011250E+04 E0= -.25011250E+04  d E =-.250112E+04  mag=     0.0000
  14 F= -.25011307E+04 E0= -.25011307E+04  d E =-.250113E+04  mag=    -0.0000
  15 F= -.25011299E+04 E0= -.25011299E+04  d E =-.250113E+04  mag=     0.0000
  16 F= -.25011309E+04 E0= -.25011309E+04  d E =-.250113E+04  mag=     0.0001
  17 F= -.25011314E+04 E0= -.25011314E+04  d E =-.250113E+04  mag=    -0.0002
   1 F= -.25011310E+04 E0= -.25011310E+04  d E =-.317121E-61  mag=    -0.0000
   1 F= -.25011062E+04 E0= -.25011062E+04  d E =-.522553E-13  mag=    -0.0000
   1 F= -.25011314E+04 E0= -.25011314E+04  d E =-.284122E-14  mag=     0.0010

       N       E                     dE             d eps       ncg     rms          rms(c)
...
DAV:  13    -0.250113386545E+04    0.41274E-02   -0.38813E-02  2552   0.492E-01    0.442E-01
DAV:  14    -0.250113450467E+04   -0.63922E-03   -0.14650E-02  1808   0.216E-01    0.348E-01
DAV:  15    -0.250113285226E+04    0.16524E-02   -0.35532E-03  1880   0.184E-01    0.245E-01
DAV:  16    -0.250113096447E+04    0.18878E-02   -0.12295E-02  2136   0.306E-01    0.187E-01
DAV:  17    -0.250113140066E+04   -0.43619E-03   -0.65119E-03  2072   0.129E-01    0.138E-01
DAV:  18    -0.250113139974E+04    0.92109E-06   -0.26537E-04  1008   0.498E-02
   1 F= -.25011314E+04 E0= -.25011314E+04  d E =-.284122E-14  mag=     0.0010

  free  energy   TOTEN  =     -2501.13139974 eV
  energy  without entropy=    -2501.13139974  energy(sigma->0) =    -2501.13139974
```

With the other k-point the same atoms gave this.

```
   1 F= -.25010631E+04 E0= -.25010631E+04  d E =-.102375E-20  mag=     0.0000
```

Among the native defects, the two relaxed states gave these values.

| State | E_defect − E_perfect (eV) | Far atoms' constant (V) | E_corr (eV) | E_f against the pure elements, at E_F = 0 (eV) |
|---|---|---|---|---|
| Br vacancy at +1 | 12.113 | 0.067 | 0.023 | 0.18 |
| Tl vacancy at −1 | 56.311 | 0.100 | 0.190 | 2.58 |

The pair's cell lies −2501.1314 − (−2569.5917) = 68.460 eV from the perfect one, and its largest force ended at 0.031 eV/Å. The relaxation and the second sampling of k took 96 min of wall time on 16 CPU cores. Far apart the two are cheapest at charges +1 and −1, where they cost (12.113) + (0.023) + (56.311) + (0.190) = 68.636 eV, counting each one's difference and its correction. Two such point charges attract by 0.294 eV among their images and by 0.289 eV alone, so +0.004 eV is added to the pair's cell. Their binding energy is 68.636 − (68.465) = 0.17 ± 0.04 eV, where a positive value means that they attract. The error bar covers the k-points, the corrections and the three relaxations, and leaves out strain between images and the functional. With the removed atoms returned to their reservoirs, the pair costs 0.68 eV when fixed by the rival phases.

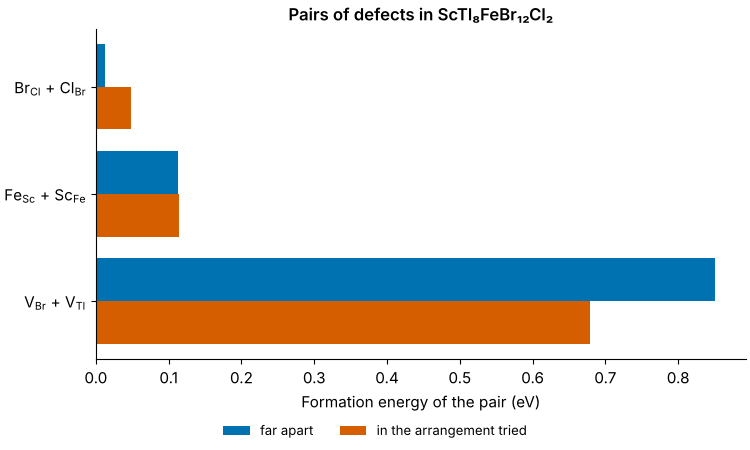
Each neutral pair's formation energy with its two defects far apart, and with the second on the nearest site of its kind to the first one's chosen site, which needn't be the closest pair in the crystal. The difference is their binding energy. A subscript is the site.

One arrangement of each pair was tried: the first defect on its chosen site, and the second on the nearest to that, which needn't be its own best. Another may bind more strongly.
